# The orderings of Ce3Sc5Al8O24 on framework F3

The nominal charges in Ce3Sc5Al8O24 are Ce +3, Sc +3, Al +3 and O -2. This lists ways in which its elements can be arranged on one framework, each relaxed, atoms and cell together. These energies come from a learned interatomic potential, not from DFT, and are for static structures at zero pressure.

Framework F3 was taken from state S3. In its cell of 40 atoms, Sc and Ce share sites, which gives 56 arrangements. With the shared sites taken as alike it has space group R3, and 6 symmetry operations map the cell on itself. Symmetry leaves 10 distinct ones, and all were relaxed.

The mean cell, in Å and degrees: a 7.362, b 7.344, c 7.338, α 90.1, β 90.0, γ 90.2
Its other atoms, in fractional coordinates:
Al 0.329 0.504 0.486
Al 0.335 0.501 0.988
Al 0.834 0.003 0.488
Al 0.838 0.498 0.481
Al 0.339 0.001 0.981
Al 0.333 0.998 0.493
Al 0.831 0.495 0.993
Al 0.828 0.006 0.985
O 0.806 0.034 0.235
O 0.583 0.956 0.973
O 0.785 0.466 0.236
O 0.081 0.030 0.462
O 0.866 0.748 0.021
O 0.304 0.750 0.458
O 0.581 0.536 0.943
O 0.289 0.508 0.735
O 0.579 0.527 0.527
O 0.361 0.248 0.502
O 0.292 0.749 0.009
O 0.313 0.980 0.736
O 0.082 0.461 0.449
O 0.869 0.529 0.734
O 0.081 0.036 0.003
O 0.798 0.249 0.938
O 0.796 0.249 0.523
O 0.365 0.249 0.960
O 0.852 0.749 0.444
O 0.346 0.023 0.235
O 0.851 0.957 0.735
O 0.082 0.455 0.017
O 0.581 0.968 0.499
O 0.370 0.477 0.235
The shared sites:
1 0.083 0.754 0.761
2 0.090 0.777 0.238
3 0.586 0.245 0.265
4 0.119 0.249 0.238
5 0.578 0.280 0.737
6 0.594 0.756 0.237
7 0.080 0.264 0.749
8 0.608 0.752 0.731

Each line gives the elements on the shared sites in that order, the space group before relaxing if it isn't P1, the number of arrangements that symmetry makes the same as this one, the relaxed volume in Å³/atom, and the energy in meV per atom above the lowest state of Ce3Sc5Al8O24 that the search found. 

Sc Sc Ce Ce Sc Ce Sc Sc, ×6, 9.93, +55.4
Sc Sc Ce Ce Sc Sc Sc Ce, ×6, 9.90, +27.2
Sc Sc Sc Ce Ce Ce Sc Sc, ×6, 9.94, +57.9
Ce Sc Sc Ce Ce Sc Sc Sc, ×2, 9.85, +33.7
Sc Sc Sc Ce Sc Ce Sc Ce, ×6, 9.90, +27.2
Sc Sc Ce Ce Ce Sc Sc Sc, ×6, 9.86, +38.6
Sc Ce Ce Sc Sc Ce Sc Sc, ×6, 9.91, +60.1
Sc Sc Sc Sc Sc Ce Ce Ce, ×6, 9.93, +20.4
Sc Sc Ce Sc Ce Ce Sc Sc, ×6, 9.94, +61.8
Ce Sc Ce Ce Sc Sc Sc Sc, ×6, 9.93, +20.4

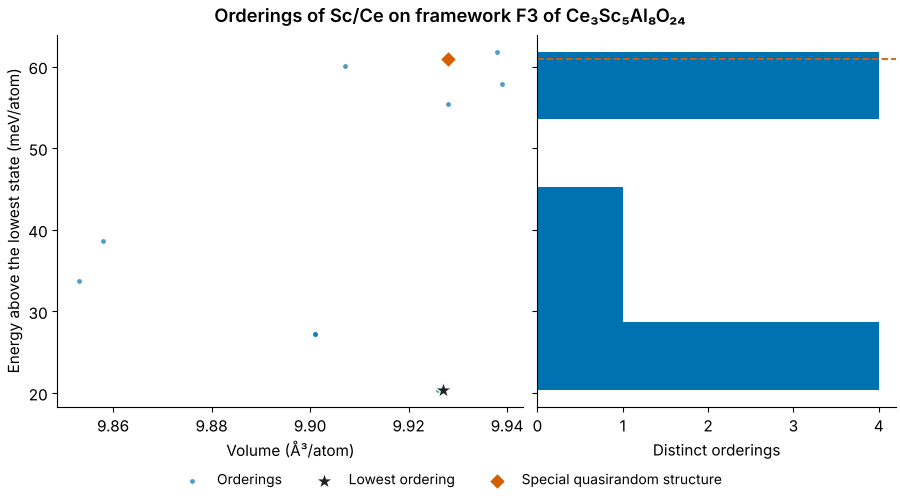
The 10 distinct orderings of Sc/Ce in the 40-atom cell of framework F3 lie from +20.4 to +61.8 meV/atom once relaxed. The special quasirandom structure lies at +60.9. The mean over all arrangements is +40.7.
